# The electronic properties of each polymorph of Ti2Sn3S7O28

The nominal charges in Ti2Sn3S7O28 are Ti +4, Sn +2, S +6 and O -2. A search with a learned interatomic potential found its low states, of which a few were chosen to stand for the rest. The states were relaxed in DFT (VASP 6.6.1, r²SCAN+rVV10, PAW, a cutoff of 600 eV, no spin-orbit coupling and no U), keeping their symmetry. They were picked by the potential's energies, as the lowest states of the close polymorphs and of some unlike ones, with samples of the orderings, so some low states are left out. The relaxations used a coarser k-mesh than the final energies and bands. A structure is given by its space group, its conventional cell in Å and degrees, and one atom of each site, with its Wyckoff position and fractional coordinates. Wave vectors and meshes refer to the primitive cell that was calculated, which isn't always the one printed. An atom's neighbours are those within 1.2 times the distance of its nearest, with each distance scaled by the two atoms' covalent radii, and any within the sum of those radii.

The states, with their space group (at a looser tolerance than in the listed structures), their energy in meV per atom above the lowest in DFT and in the learned potential, their volume in Å³/atom, and their r²SCAN+rVV10 gap in eV:
F1-1 (one ordering of polymorph F1), P1: 0.0, 0.0, 13.73, 2.26 (4.69 in the hybrid)
F1-2 (an ordering of polymorph F1), P1: +0.2, +1.0, 13.66, 2.66 (5.09 in the hybrid)
F2-1 (one ordering of polymorph F2), P1: +0.7, +1.7, 13.64, 2.67 (5.21 in the hybrid)
S9 (an ordered state), P1: +1.9, +2.4, 13.73, 2.40 (4.88 in the hybrid)
F3-1 (one ordering of polymorph F3), P1: +3.1, +2.0, 14.24, 2.37 (4.79 in the hybrid)
S15 (an ordered state), P1: +4.0, +5.4, 13.62, 2.84 (5.30 in the hybrid)
S17 (an ordered state), P1: +4.7, +6.3, 14.07, 2.66 (5.09 in the hybrid)
S21 (an ordered state), P1: +9.4, +10.5, 14.28, 2.70 (5.13 in the hybrid)
S22 (an ordered state), P1: +11.6, +11.0, 14.13, 2.28 (4.79 in the hybrid)
F1-SQS (a special quasirandom structure of polymorph F1), P1: +67.5, +107.9, 13.19, 0.50 (2.68 in the hybrid)
The hybrid's share of exact exchange is 1/ε∞. For S9, F1-2, F3-1, F2-1, S17, S15, S21 and S22 it was taken from another low structure's ε∞. Any other ordering takes its framework's.

The polymorphs in DFT, with the static energy of the lowest state calculated for each, in meV per atom above the lowest of all and then against the competing mixture:
F1: 0.0, +39.4
F2: +0.7, +40.1
S9: +1.9, +41.3
F3: +3.1, +42.5
S15: +4.0, +43.4
S17: +4.7, +44.0
S21: +9.4, +48.8
S22: +11.6, +51.0
In static DFT Ti2Sn3S7O28 lies 39.4 meV/atom above SnS2O8, SnO2, TiSO5 and S, which are DFT's lowest mixture of the solids that the potential put in a mixture at any temperature. With the potential's free energies shifted by DFT, the lowest polymorph with DFT and its free energy above the products in meV per atom are F1 at +35.7 at 100 K, F1 at +30.3 at 300 K, F1 at +41.9 at 450 K, F1 at +59.5 at 600 K and F1 at +116.9 at 900 K. On that basis, at 100 and 300 K Ti2Sn3S7O28 is unstable, and would split into S, SnO2, SnS2O8 and TiSO5; at 450 and 600 K it is unstable, and would split into SnO2, SnS2O8, TiSO5 and SO2 gas; at 900 K it is unstable, and would split into SnO2, TiO2, SO2 gas and SO3 gas.

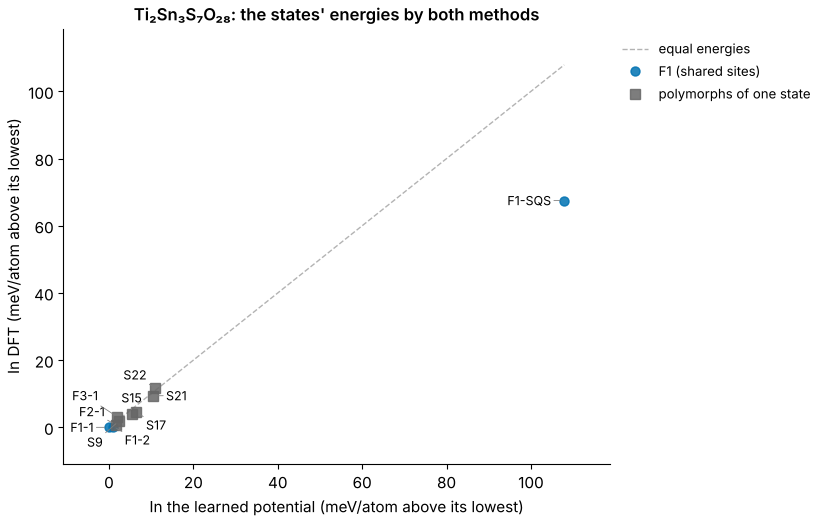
The static energies of the 10 states relaxed in r²SCAN+rVV10 against the learned potential's, by polymorph. Both put F1-1 lowest. After a common shift the two differ by 12.0 meV/atom, as a root mean square.

## Each polymorph's properties

Each polymorph has its own properties, averaged over its own orderings and no others. An ordering's share is the potential's, for all the orderings that it stands for, times the Boltzmann factor of what DFT changes in the energy of its cell. Where one ordering's DFT energy is rough, its polymorph keeps the potential's shares, and DFT moves no weight. An error of 1 meV per atom in a large cell is several kT, so DFT's shares can fall on one ordering by chance, and the average under the potential's own shares follows in brackets. The spread is that over the orderings. The polymorphs' properties are for static structures, with no thermal expansion and no shift of the gap by vibrations.

Polymorph F1 at 100 K: F1-1 75%, F1-2 25%. That is 1.6 effective orderings, and DFT moved 24% of the weight.
volume: 13.71 Å³/atom, spread 0.03 (13.73)
r²SCAN+rVV10 gap: 2.362 eV, spread 0.172 (2.266)
r²SCAN+rVV10 direct gap: 2.366 eV, spread 0.179 (2.267)
gap in the hybrid: 4.793 eV, spread 0.176 (4.695)
mean inverse hole mass: 0.12 per electron mass, spread 0.01 (0.12)
mean inverse electron mass: 0.14 per electron mass, spread 0.06 (0.18)
framework's ε∞: 3.13, over 75% of the weight

Polymorph F1 at 200 K: F1-1 63%, F1-2 37%. That is 1.9 effective orderings, and DFT moved 27% of the weight.
volume: 13.70 Å³/atom, spread 0.03 (13.72)
r²SCAN+rVV10 gap: 2.407 eV, spread 0.190 (2.300)
r²SCAN+rVV10 direct gap: 2.414 eV, spread 0.199 (2.302)
gap in the hybrid: 4.839 eV, spread 0.195 (4.729)
mean inverse hole mass: 0.12 per electron mass, spread 0.01 (0.12)
mean inverse electron mass: 0.13 per electron mass, spread 0.07 (0.16)
framework's ε∞: 3.13, over 63% of the weight

Polymorph F1 at 300 K: F1-1 59%, F1-2 41%. That is 1.9 effective orderings, and DFT moved 23% of the weight.
volume: 13.70 Å³/atom, spread 0.03 (13.71)
r²SCAN+rVV10 gap: 2.424 eV, spread 0.194 (2.335)
r²SCAN+rVV10 direct gap: 2.431 eV, spread 0.203 (2.338)
gap in the hybrid: 4.856 eV, spread 0.199 (4.765)
mean inverse hole mass: 0.13 per electron mass, spread 0.01 (0.12)
mean inverse electron mass: 0.12 per electron mass, spread 0.07 (0.15)
framework's ε∞: 3.13, over 59% of the weight

Polymorph F1 at 450 K: F1-1 56%, F1-2 44%. That is 2.0 effective orderings, and DFT moved 17% of the weight.
volume: 13.70 Å³/atom, spread 0.04 (13.71)
r²SCAN+rVV10 gap: 2.435 eV, spread 0.196 (2.369)
r²SCAN+rVV10 direct gap: 2.443 eV, spread 0.205 (2.374)
gap in the hybrid: 4.868 eV, spread 0.200 (4.800)
mean inverse hole mass: 0.13 per electron mass, spread 0.01 (0.12)
mean inverse electron mass: 0.12 per electron mass, spread 0.07 (0.14)
framework's ε∞: 3.13, over 56% of the weight

Polymorph F1 at 600 K: F1-1 54%, F1-2 46%. That is 2.0 effective orderings, and DFT moved 13% of the weight.
volume: 13.69 Å³/atom, spread 0.04 (13.70)
r²SCAN+rVV10 gap: 2.441 eV, spread 0.197 (2.389)
r²SCAN+rVV10 direct gap: 2.449 eV, spread 0.205 (2.395)
gap in the hybrid: 4.874 eV, spread 0.201 (4.820)
mean inverse hole mass: 0.13 per electron mass, spread 0.01 (0.12)
mean inverse electron mass: 0.11 per electron mass, spread 0.07 (0.13)
framework's ε∞: 3.13, over 54% of the weight

Polymorph F1 at 750 K: F1-1 54%, F1-2 46%. That is 2.0 effective orderings, and DFT moved 11% of the weight.
volume: 13.69 Å³/atom, spread 0.04 (13.70)
r²SCAN+rVV10 gap: 2.445 eV, spread 0.197 (2.402)
r²SCAN+rVV10 direct gap: 2.453 eV, spread 0.206 (2.409)
gap in the hybrid: 4.877 eV, spread 0.201 (4.834)
mean inverse hole mass: 0.13 per electron mass, spread 0.01 (0.12)
mean inverse electron mass: 0.11 per electron mass, spread 0.07 (0.13)
framework's ε∞: 3.13, over 54% of the weight

Polymorph F1 at 900 K: F1-1 53%, F1-2 47%. That is 2.0 effective orderings, and DFT moved 9.1% of the weight.
volume: 13.69 Å³/atom, spread 0.04 (13.70)
r²SCAN+rVV10 gap: 2.447 eV, spread 0.197 (2.411)
r²SCAN+rVV10 direct gap: 2.455 eV, spread 0.206 (2.418)
gap in the hybrid: 4.880 eV, spread 0.201 (4.843)
mean inverse hole mass: 0.13 per electron mass, spread 0.01 (0.12)
mean inverse electron mass: 0.11 per electron mass, spread 0.07 (0.12)
framework's ε∞: 3.13, over 53% of the weight

Polymorph F1 at 1050 K: F1-1 53%, F1-2 47%. That is 2.0 effective orderings, and DFT moved 7.9% of the weight.
volume: 13.69 Å³/atom, spread 0.04 (13.70)
r²SCAN+rVV10 gap: 2.449 eV, spread 0.197 (2.418)
r²SCAN+rVV10 direct gap: 2.457 eV, spread 0.206 (2.425)
gap in the hybrid: 4.881 eV, spread 0.202 (4.850)
mean inverse hole mass: 0.13 per electron mass, spread 0.01 (0.12)
mean inverse electron mass: 0.11 per electron mass, spread 0.07 (0.12)
framework's ε∞: 3.13, over 53% of the weight

Polymorph F1 at 1200 K: F1-1 52%, F1-2 48%. That is 2.0 effective orderings, and DFT moved 6.9% of the weight.
volume: 13.69 Å³/atom, spread 0.04 (13.70)
r²SCAN+rVV10 gap: 2.450 eV, spread 0.197 (2.423)
r²SCAN+rVV10 direct gap: 2.459 eV, spread 0.206 (2.430)
gap in the hybrid: 4.883 eV, spread 0.202 (4.855)
mean inverse hole mass: 0.13 per electron mass, spread 0.01 (0.13)
mean inverse electron mass: 0.11 per electron mass, spread 0.07 (0.12)
framework's ε∞: 3.13, over 52% of the weight

Polymorph F1 at 1500 K: F1-1 52%, F1-2 48%. That is 2.0 effective orderings, and DFT moved 5.6% of the weight.
volume: 13.69 Å³/atom, spread 0.04 (13.70)
r²SCAN+rVV10 gap: 2.452 eV, spread 0.197 (2.430)
r²SCAN+rVV10 direct gap: 2.461 eV, spread 0.206 (2.438)
gap in the hybrid: 4.885 eV, spread 0.202 (4.863)
mean inverse hole mass: 0.13 per electron mass, spread 0.01 (0.13)
mean inverse electron mass: 0.11 per electron mass, spread 0.07 (0.12)
framework's ε∞: 3.13, over 52% of the weight

Polymorph F1 at 1800 K: F1-1 51%, F1-2 49%. That is 2.0 effective orderings, and DFT moved 4.7% of the weight.
volume: 13.69 Å³/atom, spread 0.04 (13.70)
r²SCAN+rVV10 gap: 2.454 eV, spread 0.197 (2.436)
r²SCAN+rVV10 direct gap: 2.463 eV, spread 0.206 (2.444)
gap in the hybrid: 4.887 eV, spread 0.202 (4.868)
mean inverse hole mass: 0.13 per electron mass, spread 0.01 (0.13)
mean inverse electron mass: 0.11 per electron mass, spread 0.07 (0.12)
framework's ε∞: 3.13, over 51% of the weight

Polymorph F2, from its one ordering with a weight in DFT, F2-1:
volume: 13.64 Å³/atom
r²SCAN+rVV10 gap: 2.666 eV
r²SCAN+rVV10 direct gap: 2.668 eV
gap in the hybrid: 5.205 eV
mean inverse hole mass: 0.15 per electron mass
mean inverse electron mass: 0.17 per electron mass

Polymorph S9, which is taken as one ordered structure:
volume: 13.73 Å³/atom
r²SCAN+rVV10 gap: 2.399 eV
r²SCAN+rVV10 direct gap: 2.399 eV
gap in the hybrid: 4.880 eV
mean inverse hole mass: 0.24 per electron mass
mean inverse electron mass: 0.17 per electron mass

Polymorph F3, from its one ordering with a weight in DFT, F3-1:
volume: 14.24 Å³/atom
r²SCAN+rVV10 gap: 2.368 eV
r²SCAN+rVV10 direct gap: 2.368 eV
gap in the hybrid: 4.789 eV
mean inverse hole mass: 0.14 per electron mass
mean inverse electron mass: 0.15 per electron mass

Polymorph S15, which is taken as one ordered structure:
volume: 13.62 Å³/atom
r²SCAN+rVV10 gap: 2.837 eV
r²SCAN+rVV10 direct gap: 2.847 eV
gap in the hybrid: 5.300 eV
mean inverse hole mass: 0.16 per electron mass
mean inverse electron mass: 0.05 per electron mass

Polymorph S17, which is taken as one ordered structure:
volume: 14.07 Å³/atom
r²SCAN+rVV10 gap: 2.664 eV
r²SCAN+rVV10 direct gap: 2.672 eV
gap in the hybrid: 5.089 eV
mean inverse hole mass: 0.13 per electron mass
mean inverse electron mass: 0.02 per electron mass

Polymorph S21, which is taken as one ordered structure:
volume: 14.28 Å³/atom
r²SCAN+rVV10 gap: 2.704 eV
r²SCAN+rVV10 direct gap: 2.705 eV
gap in the hybrid: 5.130 eV
mean inverse hole mass: 0.10 per electron mass
mean inverse electron mass: 0.02 per electron mass

Polymorph S22, which is taken as one ordered structure:
volume: 14.13 Å³/atom
r²SCAN+rVV10 gap: 2.276 eV
r²SCAN+rVV10 direct gap: 2.514 eV
gap in the hybrid: 4.794 eV
mean inverse hole mass: 0.25 per electron mass
mean inverse electron mass: 0.23 per electron mass

The average r²SCAN+rVV10 gap of polymorph F1 at 300 K, as each ordering's share times its value:
F1-1: 0.5889 × 2.262 = 1.3319
F1-2: 0.4111 × 2.656 = 1.0920
The sum is 2.4239 over shares of 1.0000, which gives 2.424 eV.

The average r²SCAN+rVV10 gap of polymorph F1 at 900 K, as each ordering's share times its value:
F1-1: 0.5299 × 2.262 = 1.1984
F1-2: 0.4701 × 2.656 = 1.2487
The sum is 2.4471 over shares of 1.0000, which gives 2.447 eV.

The mean density of states of polymorph F1 at 300 K, per eV and atom, every 0.2 eV from -8 eV, with each ordering's valence top or Fermi level at 0:
0.30 0.38 0.48 0.53 0.59 0.35 0.40 0.31 0.07 0.01 0.15 0.43 0.36 0.26 0.19 0.29 0.45 0.40 0.57 0.72 0.82 0.76 0.77 0.72 0.69 0.62 0.53 0.40 0.49 0.62 0.78 0.92 0.84 0.82 0.78 0.50 0.09 0.04 0.15 0.17 0.13 0.01 0.00 0.00 0.00 0.00 0.00 0.00 0.00 0.00 0.00 0.04 0.11 0.26 0.47 0.23 0.14 0.17 0.29 0.10 0.14 0.09 0.26 0.18 0.08 0.26 0.18 0.12 0.16 0.19 0.23 0.13 0.22 0.14 0.06 0.04 0.18 0.27 0.21 0.18 0.20 0.27 0.30 0.28 0.40 0.50 0.54 0.61 0.61 0.58 0.53 0.47 0.38

The mean density of states of polymorph F1 at 900 K, per eV and atom, every 0.2 eV from -8 eV, with each ordering's valence top or Fermi level at 0:
0.30 0.38 0.48 0.53 0.59 0.35 0.40 0.31 0.08 0.01 0.15 0.42 0.36 0.26 0.19 0.29 0.45 0.40 0.57 0.72 0.82 0.76 0.78 0.72 0.69 0.63 0.53 0.40 0.50 0.62 0.78 0.91 0.84 0.82 0.78 0.51 0.10 0.03 0.15 0.18 0.13 0.01 0.00 0.00 0.00 0.00 0.00 0.00 0.00 0.00 0.00 0.03 0.10 0.26 0.47 0.23 0.16 0.18 0.29 0.10 0.13 0.09 0.26 0.18 0.08 0.25 0.19 0.12 0.16 0.19 0.23 0.13 0.21 0.14 0.06 0.04 0.19 0.26 0.21 0.18 0.20 0.28 0.30 0.28 0.40 0.50 0.54 0.61 0.61 0.58 0.53 0.47 0.38

The mean density of states of polymorph F3 at 300 K, per eV and atom, every 0.2 eV from -8 eV, with each ordering's valence top or Fermi level at 0:
0.40 0.32 0.49 0.58 0.54 0.46 0.31 0.08 0.21 0.11 0.11 0.28 0.38 0.27 0.16 0.37 0.53 0.46 0.54 0.65 0.81 0.76 0.80 0.74 0.68 0.60 0.58 0.29 0.55 0.56 0.81 0.89 0.92 0.89 0.70 0.45 0.09 0.11 0.13 0.07 0.17 0.01 0.00 0.00 0.00 0.00 0.00 0.00 0.00 0.00 0.00 0.01 0.16 0.09 0.29 0.59 0.11 0.03 0.23 0.27 0.19 0.05 0.14 0.31 0.13 0.10 0.13 0.20 0.18 0.32 0.26 0.16 0.06 0.13 0.16 0.14 0.08 0.16 0.32 0.17 0.23 0.26 0.30 0.27 0.42 0.51 0.57 0.62 0.64 0.56 0.55 0.50

The mean density of states of polymorph F3 at 900 K, per eV and atom, every 0.2 eV from -8 eV, with each ordering's valence top or Fermi level at 0:
0.40 0.32 0.49 0.58 0.54 0.46 0.31 0.08 0.21 0.11 0.11 0.28 0.38 0.27 0.16 0.37 0.53 0.46 0.54 0.65 0.81 0.76 0.80 0.74 0.68 0.60 0.58 0.29 0.55 0.56 0.81 0.89 0.92 0.89 0.70 0.45 0.09 0.11 0.13 0.07 0.17 0.01 0.00 0.00 0.00 0.00 0.00 0.00 0.00 0.00 0.00 0.01 0.16 0.09 0.29 0.59 0.11 0.03 0.23 0.27 0.19 0.05 0.14 0.31 0.13 0.10 0.13 0.20 0.18 0.32 0.26 0.16 0.06 0.13 0.16 0.14 0.08 0.16 0.32 0.17 0.23 0.26 0.30 0.27 0.42 0.51 0.57 0.62 0.64 0.56 0.55 0.50

The mean density of states of polymorph F2 at 300 K, per eV and atom, every 0.2 eV from -8 eV, with each ordering's valence top or Fermi level at 0:
0.36 0.47 0.37 0.45 0.55 0.47 0.37 0.32 0.38 0.12 0.14 0.08 0.07 0.24 0.28 0.46 0.47 0.36 0.46 0.53 0.60 0.68 0.82 0.75 0.81 0.71 0.63 0.53 0.32 0.42 0.58 0.81 0.73 0.88 0.85 0.69 0.58 0.49 0.30 0.24 0.19 0.01 0.00 0.00 0.00 0.00 0.00 0.00 0.00 0.00 0.00 0.00 0.00 0.06 0.17 0.24 0.30 0.24 0.39 0.26 0.08 0.07 0.14 0.06 0.27 0.31 0.16 0.16 0.22 0.17 0.23 0.36 0.11 0.12 0.10 0.01 0.08 0.15 0.02 0.07 0.23 0.30 0.26 0.27 0.35 0.43 0.46 0.56 0.59 0.55 0.59 0.59 0.52 0.41

The mean density of states of polymorph F2 at 900 K, per eV and atom, every 0.2 eV from -8 eV, with each ordering's valence top or Fermi level at 0:
0.36 0.47 0.37 0.45 0.55 0.47 0.37 0.32 0.38 0.12 0.14 0.08 0.07 0.24 0.28 0.46 0.47 0.36 0.46 0.53 0.60 0.68 0.82 0.75 0.81 0.71 0.63 0.53 0.32 0.42 0.58 0.81 0.73 0.88 0.85 0.69 0.58 0.49 0.30 0.24 0.19 0.01 0.00 0.00 0.00 0.00 0.00 0.00 0.00 0.00 0.00 0.00 0.00 0.06 0.17 0.24 0.30 0.24 0.39 0.26 0.08 0.07 0.14 0.06 0.27 0.31 0.16 0.16 0.22 0.17 0.23 0.36 0.11 0.12 0.10 0.01 0.08 0.15 0.02 0.07 0.23 0.30 0.26 0.27 0.35 0.43 0.46 0.56 0.59 0.55 0.59 0.59 0.52 0.41

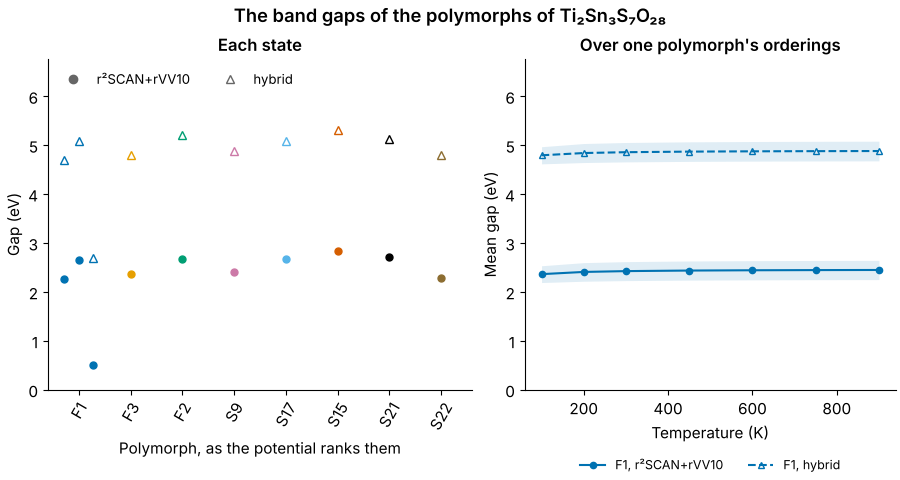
Left, the gaps of each polymorph's states that have DFT, with the hybrid's as triangles; in r²SCAN+rVV10 F1 has 0.50 to 2.66 eV, counting the cell that began quasirandom. Right, each polymorph with shared sites averaged over its own static orderings alone, with their spread shaded. In r²SCAN+rVV10 F1 has 2.42 eV at 300 K and 2.45 at 900 K.

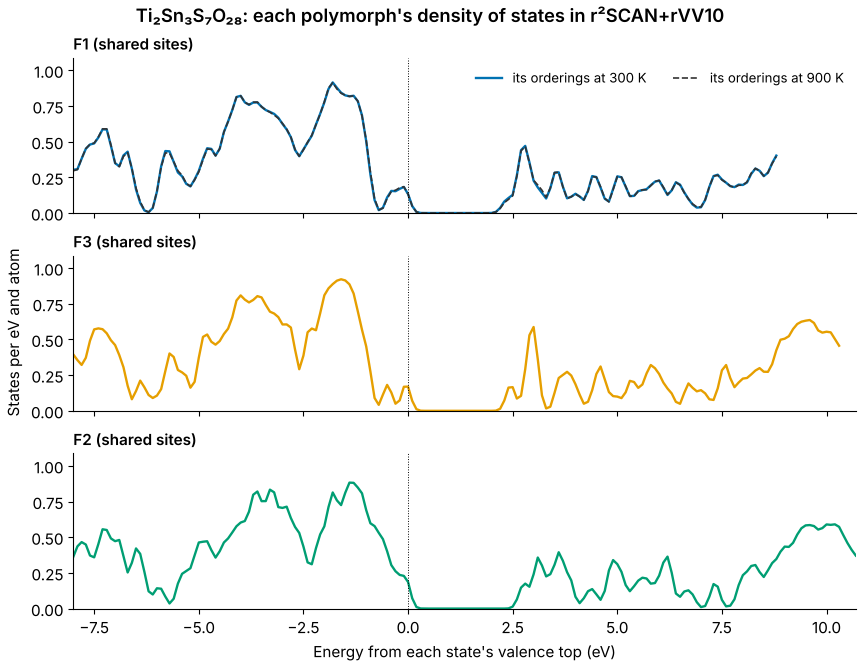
The density of states of F1, F3 and F2, the lowest 3 polymorphs in the potential at 300 K that have DFT. F1 is averaged over its own static orderings, as weighted at 300 and 900 K. Each state's valence top is put at 0, and each is smeared by 0.1 eV.
